# The search for the structures of Yb4Pb3Se3N12

The nominal charges in Yb4Pb3Se3N12 are Yb +3, Pb +4, Se +4 and N -3. A search relaxed 32797 starts, in cells of up to 44 atoms, and found 3006 distinct states, numbered from the lowest. These energies come from a learned interatomic potential, not from DFT, and are for static structures at zero pressure. They are in meV per atom above the lowest state. A structure is given by its space group, its conventional cell in Å and degrees, and one atom of each site, with its Wyckoff position and fractional coordinates. Wave vectors and meshes refer to the primitive cell that was calculated, which isn't always the one printed. An atom's neighbours are those within 1.2 times the distance of its nearest, with each distance scaled by the two atoms' covalent radii, and any within the sum of those radii.

## The course of the search

Of the states, 46 lie within 5 meV/atom of the lowest, 46 within 10, 64 within 25, 216 within 50 and 937 within 100. After the first search, 3 more lineages each began from starts of their own, and then all were merged. Before the merger the first search ended at 0.0 meV/atom, and the others at 0.0, 0.0 and 0.0. No start reached the lowest state directly: it came from changing or reordering another. Within 50 meV/atom of it, starts reached 216 states, 82 of them only once and 24 twice. By the Chao1 estimate about 133 more in that range were missed.

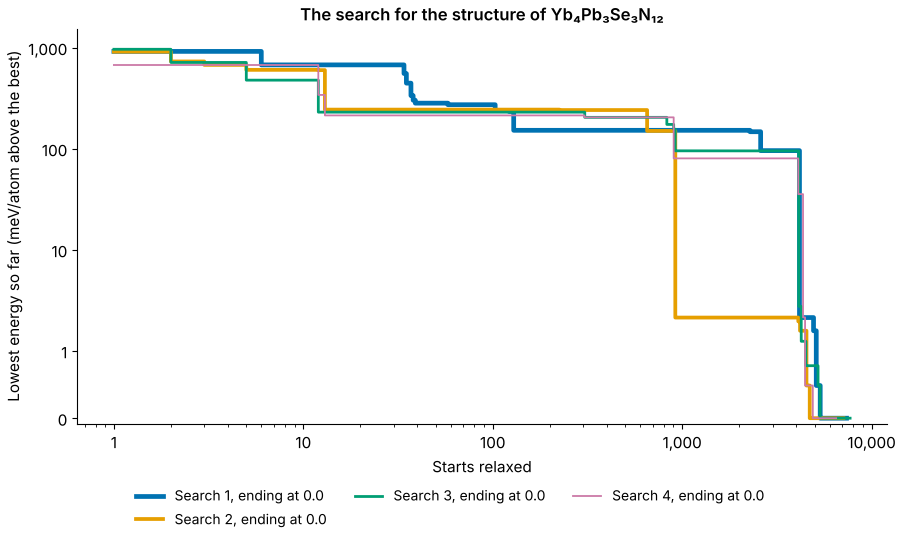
The lowest energy against the number of starts in 4 independent searches, which ended at 0.0, 0.0, 0.0 and 0.0 meV/atom above the lowest state. They were then merged, and 3,960 more starts, not shown, found nothing lower. The energy axis is linear up to 1 meV/atom and logarithmic above.

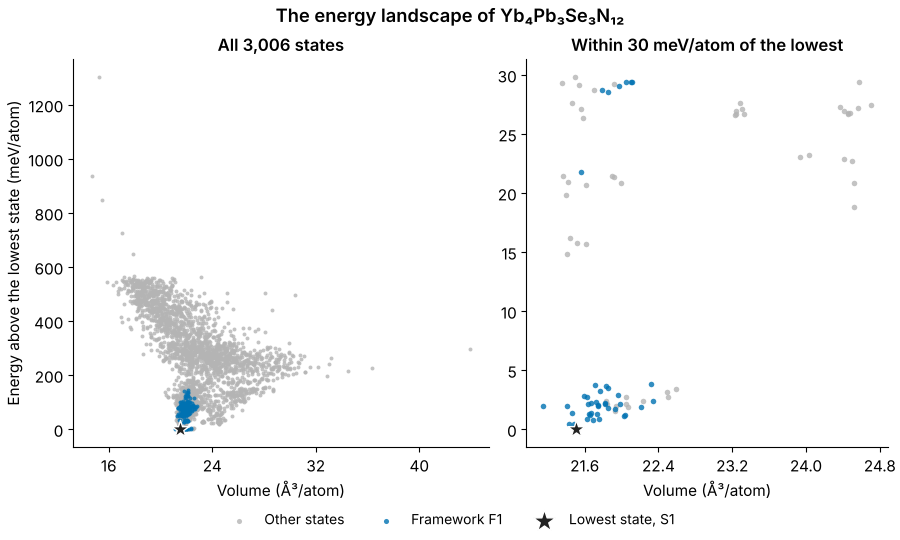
The energy and volume of the 3,006 states that the search relaxed fully, of which 92 lie within 30 meV/atom of the lowest. The lowest, S1, has space group P1 and 21.50 Å³/atom. Only the lower starts were followed to the end, so high states are under-counted. A framework's colour marks any state that loosely matches its geometry, in a cell of any size.

## The low-lying structures

S1, with 44 atoms in the cell that was calculated:
P1; a 6.093, b 6.093, c 26.124, α 85.9, β 86.0, γ 78.4
Yb 0.303 0.195 0.146
Yb 0.125 0.518 0.857
Yb 0.815 0.207 0.100
Yb 0.114 0.007 0.903
Yb 0.803 0.695 0.146
Yb 0.625 0.018 0.857
Yb 0.315 0.707 0.098
Yb 0.614 0.506 0.904
Pb 0.529 0.424 0.236
Pb 0.840 0.733 0.000
Pb 0.399 0.791 0.766
Pb 0.033 0.921 0.236
Pb 0.339 0.232 0.000
Pb 0.897 0.293 0.766
Se 0.552 0.943 0.233
Se 0.341 0.736 0.989
Se 0.909 0.803 0.772
Se 0.012 0.403 0.233
Se 0.843 0.234 0.990
Se 0.384 0.277 0.772
N 0.617 0.586 0.549
N 0.170 0.114 0.363
N 0.864 0.757 0.905
N 0.565 0.957 0.101
N 0.290 0.113 0.548
N 0.156 0.493 0.641
N 0.201 0.659 0.641
N 0.216 0.535 0.455
N 0.378 0.766 0.857
N 0.551 0.449 0.144
N 0.331 0.168 0.364
N 0.241 0.708 0.457
N 0.117 0.087 0.549
N 0.670 0.620 0.363
N 0.363 0.256 0.905
N 0.064 0.456 0.101
N 0.789 0.616 0.548
N 0.658 0.992 0.641
N 0.700 0.159 0.641
N 0.714 0.038 0.455
N 0.872 0.271 0.857
N 0.057 0.943 0.144
N 0.836 0.663 0.364
N 0.744 0.209 0.456
Yb has 4 N at 2.24–2.37 Å; Pb has 1 N at 2.37–2.48 Å; N–N contacts of 1.10 Å.
Volume 21.50 Å³/atom. Energy 0.0 meV/atom.
By those neighbours, the Yb polyhedra share corners and edges with one another and form sheets; no two Pb share an anion; no two Se share an anion. All the bonds between cations and anions together form isolated groups and sheets.

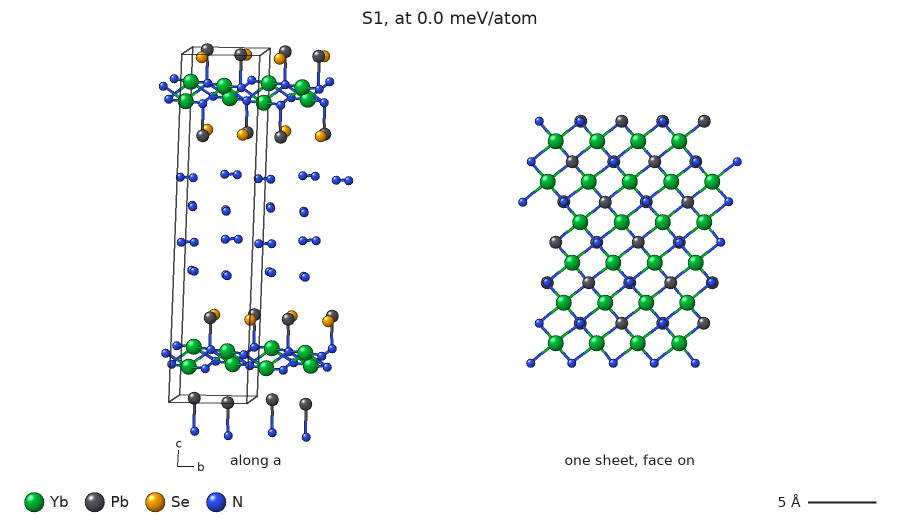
S1, at 0.0 meV/atom, seen along a (left) and as one sheet, face on (right), with its conventional cell outlined.

S2, with 22 atoms in the cell that was calculated:
P1; a 3.858, b 4.712, c 26.097, α 95.0, β 90.1, γ 90.0
Yb 0.485 0.093 0.855
Yb 0.989 0.233 0.143
Yb 0.985 0.616 0.901
Yb 0.489 0.711 0.097
Pb 0.484 0.548 0.764
Pb 0.488 0.164 0.000
Pb 0.990 0.778 0.235
Se 0.988 0.669 0.011
Se 0.490 0.274 0.229
Se 0.984 0.052 0.768
N 0.564 0.784 0.451
N 0.548 0.876 0.636
N 0.489 0.210 0.096
N 0.985 0.115 0.899
N 0.418 0.985 0.452
N 0.927 0.234 0.360
N 0.050 0.444 0.360
N 0.918 0.333 0.544
N 0.989 0.733 0.144
N 0.485 0.594 0.857
N 0.432 0.089 0.637
N 0.063 0.534 0.544
Yb has 4 N at 2.25–2.36 Å; Pb has 1 N at 2.37–2.48 Å; N–N contacts of 1.10 Å.
Volume 21.48 Å³/atom. Energy +0.5 meV/atom.
By those neighbours, the Yb polyhedra share corners and edges with one another and form sheets; no two Pb share an anion; no two Se share an anion. All the bonds between cations and anions together form isolated groups and sheets.

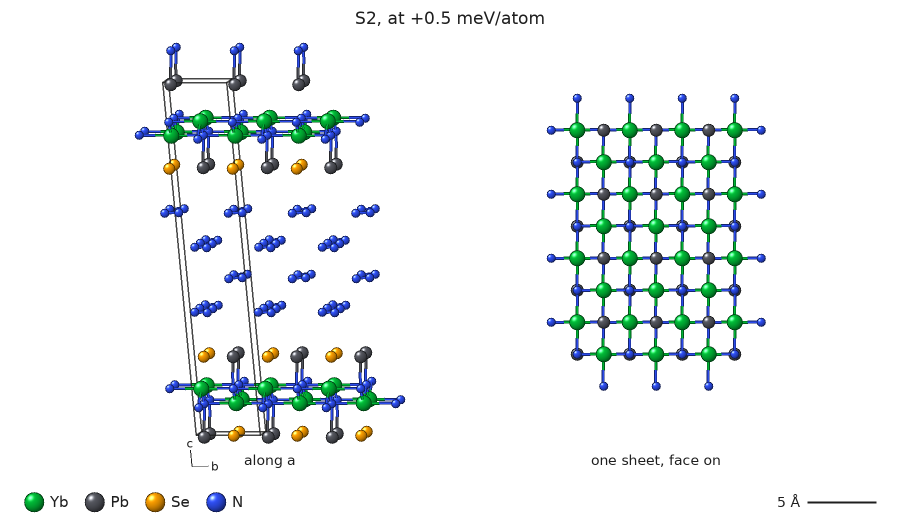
S2, at +0.5 meV/atom, seen along a (left) and as one sheet, face on (right), with its conventional cell outlined.

S3, with 44 atoms in the cell that was calculated:
P1; a 6.077, b 6.079, c 26.345, α 83.5, β 88.5, γ 77.2
Yb 0.197 0.148 0.095
Yb 0.696 0.747 0.902
Yb 0.205 0.628 0.145
Yb 0.200 0.778 0.854
Yb 0.710 0.660 0.097
Yb 0.208 0.259 0.904
Yb 0.702 0.131 0.145
Yb 0.703 0.276 0.854
Pb 0.958 0.333 0.234
Pb 0.467 0.437 0.006
Pb 0.956 0.567 0.765
Pb 0.449 0.839 0.234
Pb 0.938 0.970 0.993
Pb 0.447 0.074 0.765
Se 0.932 0.049 0.768
Se 0.931 0.814 0.232
Se 0.971 0.474 0.999
Se 0.474 0.593 0.767
Se 0.473 0.358 0.231
Se 0.434 0.933 0.999
N 0.790 0.944 0.546
N 0.190 0.890 0.453
N 0.956 0.522 0.856
N 0.957 0.378 0.143
N 0.127 0.496 0.361
N 0.225 0.966 0.638
N 0.178 0.802 0.638
N 0.787 0.047 0.361
N 0.949 0.003 0.902
N 0.456 0.403 0.097
N 0.222 0.061 0.453
N 0.618 0.913 0.546
N 0.290 0.445 0.546
N 0.691 0.391 0.453
N 0.448 0.029 0.856
N 0.450 0.885 0.143
N 0.623 0.000 0.361
N 0.729 0.462 0.638
N 0.677 0.300 0.638
N 0.289 0.548 0.361
N 0.453 0.505 0.898
N 0.952 0.902 0.101
N 0.722 0.562 0.453
N 0.120 0.413 0.546
Yb has 4 N at 2.22–2.45 Å; Pb has 1 or 2 N at 2.38–2.83 Å; N–N contacts of 1.10 Å.
Volume 21.43 Å³/atom. Energy +0.5 meV/atom.
By those neighbours, the Yb polyhedra share corners and edges with one another and form sheets; no two Pb share an anion; no two Se share an anion. All the bonds between cations and anions together form isolated groups and sheets.

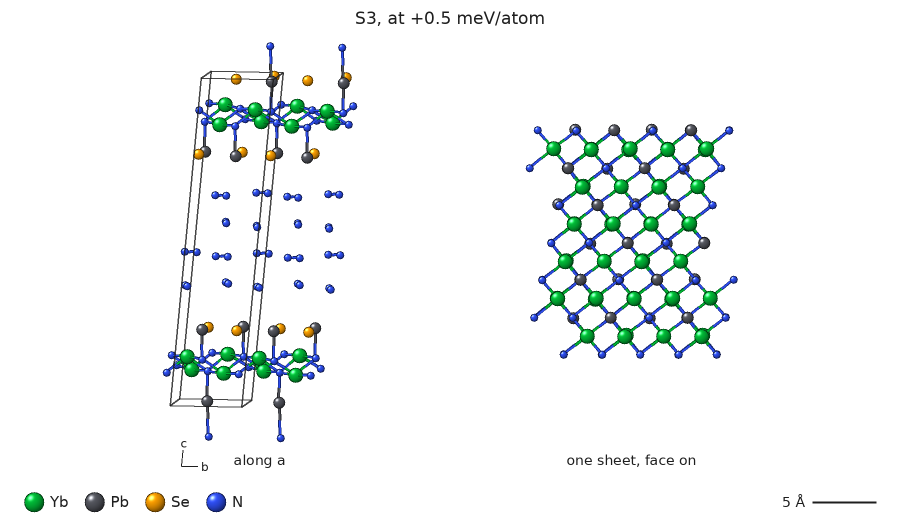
S3, at +0.5 meV/atom, seen along a (left) and as one sheet, face on (right), with its conventional cell outlined.

S4, with 44 atoms in the cell that was calculated:
P1; a 6.093, b 6.093, c 26.369, α 91.7, β 94.9, γ 101.6
Yb 0.722 0.819 0.856
Yb 0.591 0.630 0.142
Yb 0.740 0.329 0.901
Yb 0.572 0.120 0.096
Yb 0.222 0.319 0.856
Yb 0.091 0.130 0.142
Yb 0.241 0.829 0.902
Yb 0.071 0.620 0.095
Pb 0.935 0.551 0.765
Pb 0.531 0.599 0.998
Pb 0.879 0.400 0.232
Pb 0.433 0.049 0.765
Pb 0.030 0.099 0.997
Pb 0.377 0.897 0.231
Se 0.395 0.380 0.229
Se 0.449 0.539 0.771
Se 0.527 0.098 0.987
Se 0.856 0.919 0.229
Se 0.925 0.064 0.771
Se 0.025 0.596 0.987
N 0.981 0.772 0.373
N 0.657 0.697 0.642
N 0.822 0.871 0.098
N 0.492 0.579 0.903
N 0.521 0.277 0.553
N 0.591 0.672 0.462
N 0.560 0.840 0.454
N 0.691 0.250 0.548
N 0.337 0.877 0.140
N 0.974 0.572 0.855
N 0.612 0.863 0.641
N 0.138 0.751 0.358
N 0.495 0.253 0.376
N 0.155 0.196 0.642
N 0.323 0.370 0.098
N 0.991 0.080 0.903
N 0.020 0.777 0.553
N 0.086 0.178 0.463
N 0.066 0.347 0.453
N 0.190 0.750 0.548
N 0.843 0.383 0.140
N 0.469 0.067 0.855
N 0.114 0.363 0.640
N 0.651 0.252 0.358
Yb has 4 N at 2.24–2.37 Å; Pb has 1 N at 2.37–2.48 Å; N–N contacts of 1.10 Å.
Volume 21.69 Å³/atom. Energy +0.8 meV/atom.
By those neighbours, the Yb polyhedra share corners and edges with one another and form sheets; no two Pb share an anion; no two Se share an anion. All the bonds between cations and anions together form isolated groups and sheets.

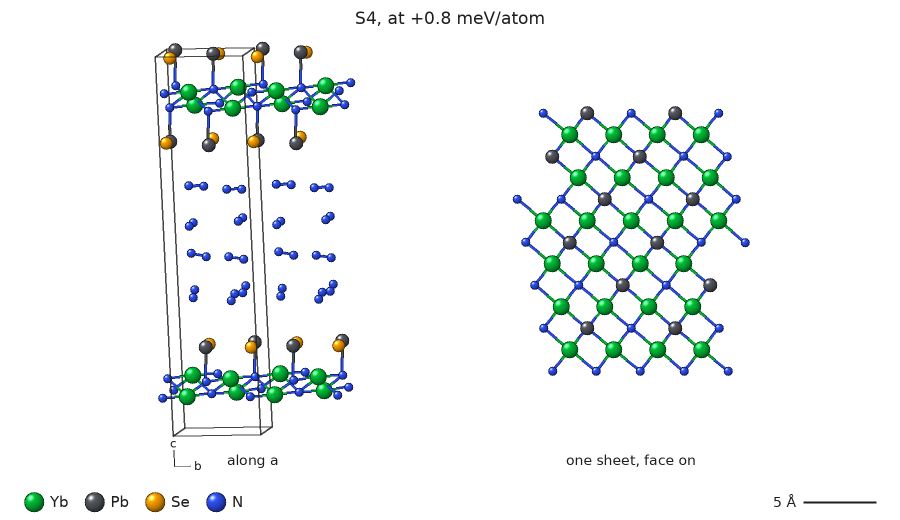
S4, at +0.8 meV/atom, seen along a (left) and as one sheet, face on (right), with its conventional cell outlined.

S5, with 44 atoms in the cell that was calculated:
P1; a 6.093, b 6.093, c 26.447, α 90.8, β 95.1, γ 101.6
Yb 0.770 0.346 0.142
Yb 0.902 0.556 0.856
Yb 0.751 0.840 0.096
Yb 0.921 0.063 0.902
Yb 0.270 0.847 0.142
Yb 0.402 0.056 0.856
Yb 0.251 0.340 0.095
Yb 0.421 0.563 0.901
Pb 0.556 0.607 0.231
Pb 0.211 0.826 0.997
Pb 0.616 0.794 0.766
Pb 0.059 0.111 0.231
Pb 0.711 0.327 0.997
Pb 0.114 0.292 0.766
Se 0.036 0.630 0.228
Se 0.207 0.326 0.987
Se 0.605 0.306 0.772
Se 0.576 0.090 0.228
Se 0.706 0.824 0.987
Se 0.130 0.781 0.772
N 0.780 0.915 0.549
N 0.163 0.362 0.360
N 0.172 0.813 0.903
N 0.002 0.591 0.097
N 0.256 0.586 0.554
N 0.893 0.500 0.644
N 0.727 0.546 0.642
N 0.800 0.469 0.464
N 0.655 0.809 0.856
N 0.516 0.593 0.139
N 0.151 0.530 0.374
N 0.626 0.487 0.455
N 0.282 0.415 0.549
N 0.669 0.853 0.360
N 0.671 0.313 0.903
N 0.502 0.090 0.097
N 0.757 0.087 0.554
N 0.393 0.002 0.643
N 0.226 0.044 0.642
N 0.302 0.964 0.464
N 0.149 0.303 0.856
N 0.022 0.099 0.139
N 0.662 0.016 0.377
N 0.130 0.992 0.456
Yb has 4 N at 2.24–2.37 Å; Pb has 1 N at 2.37–2.48 Å; N–N contacts of 1.10 Å.
Volume 21.76 Å³/atom. Energy +0.8 meV/atom.
By those neighbours, the Yb polyhedra share corners and edges with one another and form sheets; no two Pb share an anion; no two Se share an anion. All the bonds between cations and anions together form isolated groups and sheets.

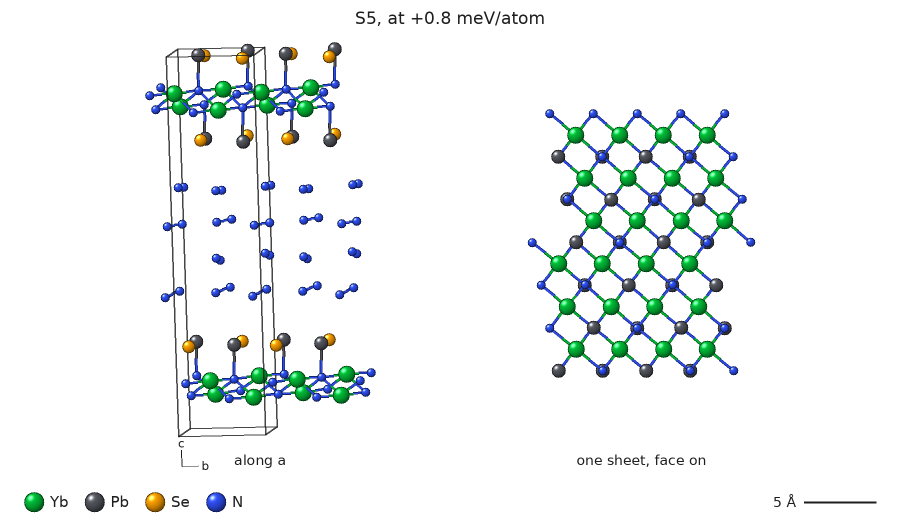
S5, at +0.8 meV/atom, seen along a (left) and as one sheet, face on (right), with its conventional cell outlined.

S6, with 44 atoms in the cell that was calculated:
P1; a 6.077, b 6.080, c 26.531, α 84.7, β 88.2, γ 77.2
Yb 0.809 0.099 0.144
Yb 0.821 0.677 0.905
Yb 0.306 0.110 0.096
Yb 0.328 0.704 0.855
Yb 0.312 0.596 0.144
Yb 0.333 0.190 0.903
Yb 0.819 0.624 0.095
Yb 0.831 0.201 0.856
Pb 0.553 0.412 0.006
Pb 0.081 0.490 0.767
Pb 0.560 0.808 0.232
Pb 0.083 0.889 0.993
Pb 0.589 0.984 0.767
Pb 0.051 0.316 0.233
Se 0.536 0.293 0.229
Se 0.586 0.921 0.000
Se 0.104 0.008 0.770
Se 0.079 0.837 0.230
Se 0.049 0.379 0.000
Se 0.562 0.464 0.769
N 0.878 0.866 0.551
N 0.842 0.999 0.364
N 0.076 0.455 0.858
N 0.561 0.366 0.096
N 0.724 0.817 0.541
N 0.840 0.374 0.636
N 0.277 0.711 0.643
N 0.781 0.490 0.446
N 0.080 0.934 0.903
N 0.564 0.845 0.142
N 0.685 0.955 0.354
N 0.751 0.326 0.462
N 0.381 0.344 0.558
N 0.346 0.510 0.362
N 0.583 0.949 0.858
N 0.064 0.864 0.101
N 0.217 0.349 0.541
N 0.350 0.862 0.637
N 0.803 0.205 0.645
N 0.293 0.013 0.446
N 0.576 0.436 0.899
N 0.056 0.352 0.142
N 0.188 0.456 0.357
N 0.262 0.845 0.458
Yb has 4 N at 2.22–2.45 Å; Pb has 1 or 2 N at 2.38–2.84 Å; N–N contacts of 1.10 Å.
Volume 21.63 Å³/atom. Energy +0.8 meV/atom.
By those neighbours, the Yb polyhedra share corners and edges with one another and form sheets; no two Pb share an anion; no two Se share an anion. All the bonds between cations and anions together form isolated groups and sheets.

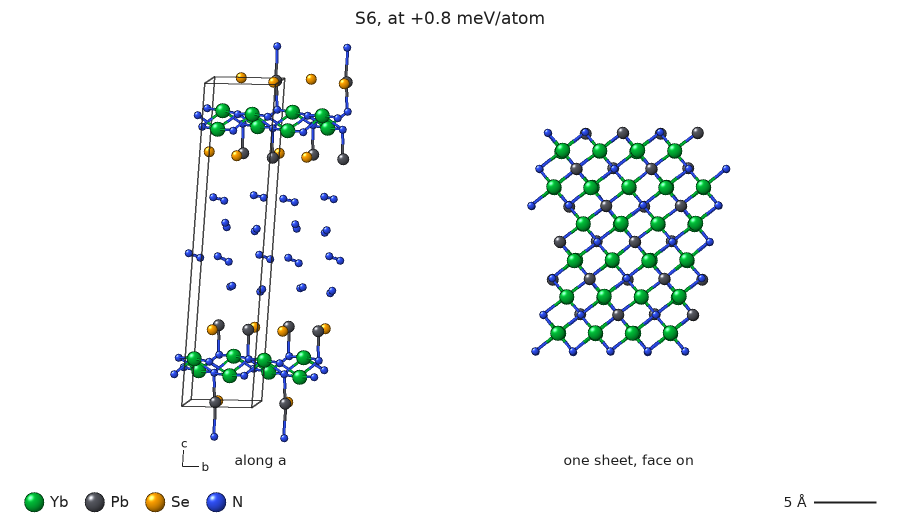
S6, at +0.8 meV/atom, seen along a (left) and as one sheet, face on (right), with its conventional cell outlined.

S7, with 44 atoms in the cell that was calculated:
P1; a 6.092, b 6.093, c 26.822, α 83.6, β 88.4, γ 78.4
Yb 0.382 0.673 0.860
Yb 0.126 0.308 0.096
Yb 0.381 0.150 0.907
Yb 0.126 0.786 0.142
Yb 0.882 0.173 0.860
Yb 0.627 0.808 0.097
Yb 0.881 0.651 0.905
Yb 0.625 0.286 0.142
Pb 0.633 0.967 0.772
Pb 0.878 0.103 0.002
Pb 0.372 0.994 0.231
Pb 0.136 0.464 0.772
Pb 0.379 0.604 0.002
Pb 0.874 0.492 0.231
Se 0.114 0.944 0.775
Se 0.379 0.098 0.013
Se 0.861 0.983 0.225
Se 0.654 0.484 0.775
Se 0.878 0.600 0.012
Se 0.386 0.508 0.225
N 0.126 0.230 0.444
N 0.368 0.689 0.647
N 0.373 0.039 0.142
N 0.131 0.901 0.904
N 0.308 0.299 0.556
N 0.203 0.705 0.353
N 0.036 0.662 0.353
N 0.480 0.326 0.556
N 0.876 0.058 0.095
N 0.629 0.925 0.862
N 0.413 0.854 0.647
N 0.104 0.056 0.443
N 0.628 0.730 0.444
N 0.863 0.191 0.647
N 0.878 0.533 0.142
N 0.632 0.402 0.904
N 0.806 0.799 0.556
N 0.704 0.203 0.353
N 0.536 0.163 0.353
N 0.979 0.826 0.556
N 0.377 0.559 0.095
N 0.135 0.419 0.862
N 0.917 0.352 0.647
N 0.605 0.557 0.443
Yb has 4 N at 2.24–2.37 Å; Pb has 1 N at 2.37–2.48 Å; N–N contacts of 1.10 Å.
Volume 22.03 Å³/atom. Energy +1.1 meV/atom.
By those neighbours, the Yb polyhedra share corners and edges with one another and form sheets; no two Pb share an anion; no two Se share an anion. All the bonds between cations and anions together form isolated groups and sheets.

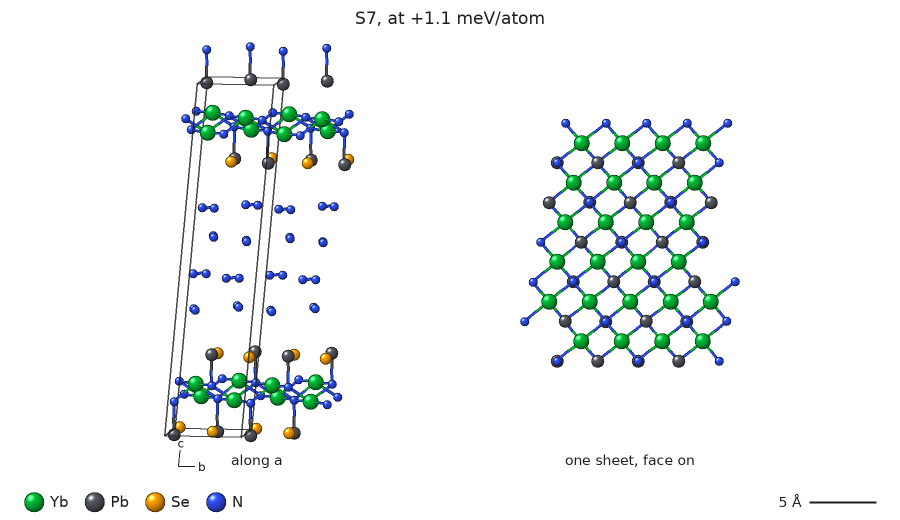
S7, at +1.1 meV/atom, seen along a (left) and as one sheet, face on (right), with its conventional cell outlined.

S8, with 44 atoms in the cell that was calculated:
P1; a 6.092, b 6.093, c 26.829, α 88.7, β 83.6, γ 78.4
Yb 0.910 0.454 0.096
Yb 0.252 0.204 0.907
Yb 0.887 0.954 0.143
Yb 0.774 0.204 0.861
Yb 0.409 0.954 0.098
Yb 0.753 0.704 0.906
Yb 0.387 0.454 0.143
Yb 0.274 0.704 0.861
Pb 0.093 0.206 0.231
Pb 0.457 0.455 0.000
Pb 0.069 0.453 0.772
Pb 0.596 0.703 0.231
Pb 0.956 0.954 0.000
Pb 0.567 0.955 0.772
Se 0.053 0.942 0.778
Se 0.116 0.724 0.228
Se 0.961 0.455 0.990
Se 0.578 0.467 0.778
Se 0.576 0.184 0.228
Se 0.462 0.953 0.991
N 0.093 0.449 0.538
N 0.744 0.545 0.447
N 0.027 0.452 0.861
N 0.136 0.207 0.141
N 0.860 0.984 0.355
N 0.857 0.120 0.649
N 0.903 0.285 0.650
N 0.196 0.435 0.356
N 0.001 0.954 0.908
N 0.658 0.204 0.099
N 0.718 0.371 0.445
N 0.268 0.472 0.536
N 0.593 0.951 0.538
N 0.246 0.044 0.446
N 0.522 0.957 0.861
N 0.641 0.701 0.141
N 0.363 0.478 0.355
N 0.360 0.618 0.649
N 0.399 0.787 0.650
N 0.699 0.930 0.356
N 0.502 0.455 0.908
N 0.159 0.705 0.099
N 0.218 0.871 0.445
N 0.769 0.971 0.536
Yb has 4 N at 2.24–2.37 Å; Pb has 1 N at 2.37–2.48 Å; N–N contacts of 1.10 Å.
Volume 22.03 Å³/atom. Energy +1.2 meV/atom.
By those neighbours, the Yb polyhedra share corners and edges with one another and form sheets; no two Pb share an anion; no two Se share an anion. All the bonds between cations and anions together form isolated groups and sheets.

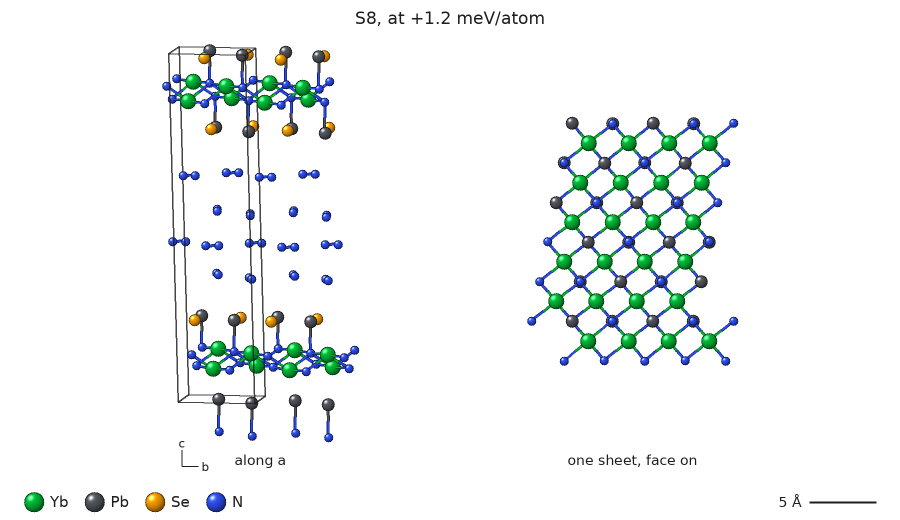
S8, at +1.2 meV/atom, seen along a (left) and as one sheet, face on (right), with its conventional cell outlined.

S9, with 22 atoms in the cell that was calculated:
P1; a 3.859, b 4.712, c 26.272, α 92.1, β 93.4, γ 90.0
Yb 0.654 0.582 0.143
Yb 0.556 0.033 0.903
Yb 0.135 0.073 0.098
Yb 0.037 0.524 0.857
Pb 0.097 0.554 0.002
Pb 0.000 0.001 0.767
Pb 0.691 0.101 0.234
Se 0.188 0.599 0.228
Se 0.600 0.056 0.012
Se 0.502 0.518 0.770
N 0.921 0.773 0.545
N 0.684 0.525 0.358
N 0.038 0.025 0.859
N 0.135 0.573 0.096
N 0.365 0.048 0.451
N 0.338 0.263 0.626
N 0.505 0.095 0.641
N 0.215 0.245 0.449
N 0.555 0.533 0.901
N 0.654 0.082 0.144
N 0.809 0.735 0.358
N 0.768 0.577 0.538
Yb has 4 N at 2.25–2.36 Å; Pb has 1 N at 2.37–2.48 Å; N–N contacts of 1.10 Å.
Volume 21.66 Å³/atom. Energy +1.2 meV/atom.
By those neighbours, the Yb polyhedra share corners and edges with one another and form sheets; no two Pb share an anion; no two Se share an anion. All the bonds between cations and anions together form isolated groups and sheets.

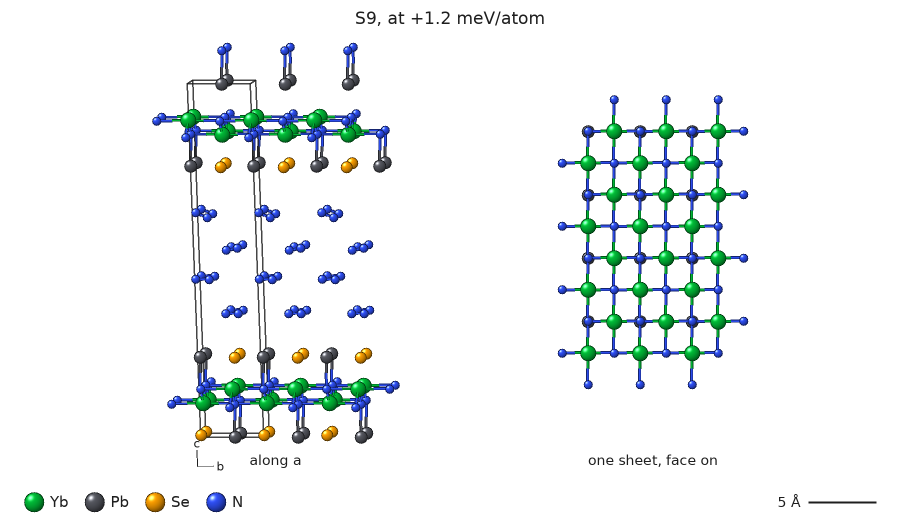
S9, at +1.2 meV/atom, seen along a (left) and as one sheet, face on (right), with its conventional cell outlined.

S10, with 44 atoms in the cell that was calculated:
P1; a 6.077, b 6.079, c 26.458, α 88.7, β 87.5, γ 77.2
Yb 0.609 0.225 0.144
Yb 0.661 0.740 0.903
Yb 0.610 0.723 0.095
Yb 0.662 0.239 0.855
Yb 0.107 0.728 0.143
Yb 0.148 0.228 0.904
Yb 0.123 0.236 0.094
Yb 0.164 0.736 0.855
Pb 0.870 0.994 0.005
Pb 0.338 0.973 0.232
Pb 0.425 0.996 0.766
Pb 0.401 0.469 0.993
Pb 0.846 0.467 0.232
Pb 0.933 0.489 0.766
Se 0.825 0.952 0.228
Se 0.906 0.969 0.769
Se 0.367 0.961 0.999
Se 0.366 0.495 0.230
Se 0.447 0.513 0.770
Se 0.903 0.502 0.999
N 0.620 0.745 0.546
N 0.775 0.809 0.374
N 0.409 0.991 0.857
N 0.864 0.979 0.095
N 0.224 0.865 0.452
N 0.668 0.174 0.642
N 0.224 0.832 0.639
N 0.692 0.199 0.463
N 0.904 0.985 0.898
N 0.355 0.979 0.141
N 0.619 0.797 0.356
N 0.285 0.277 0.553
N 0.118 0.244 0.546
N 0.277 0.315 0.373
N 0.916 0.484 0.857
N 0.367 0.478 0.100
N 0.723 0.365 0.452
N 0.175 0.669 0.643
N 0.725 0.333 0.640
N 0.192 0.699 0.463
N 0.407 0.484 0.903
N 0.862 0.472 0.141
N 0.120 0.291 0.357
N 0.786 0.778 0.553
Yb has 4 N at 2.22–2.45 Å; Pb has 1 or 2 N at 2.38–2.84 Å; N–N contacts of 1.10 Å.
Volume 21.64 Å³/atom. Energy +1.3 meV/atom.
By those neighbours, the Yb polyhedra share corners and edges with one another and form sheets; no two Pb share an anion; no two Se share an anion. All the bonds between cations and anions together form isolated groups and sheets.

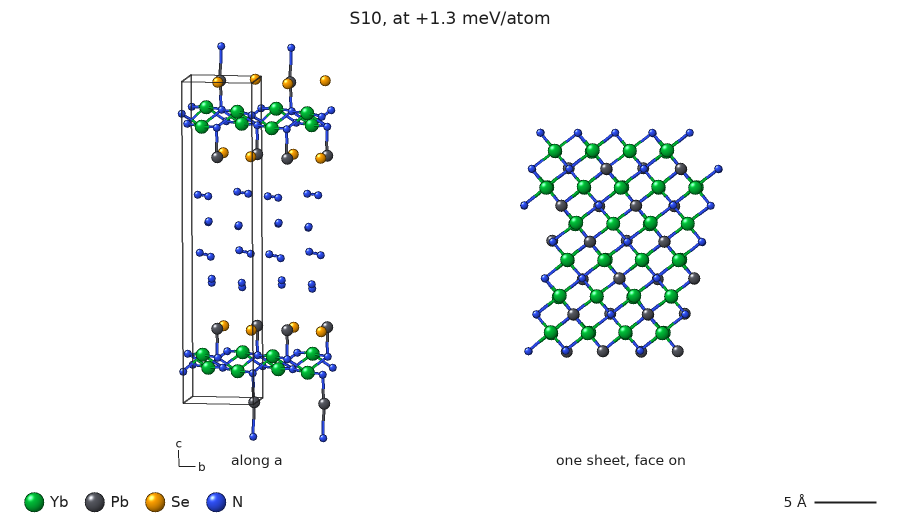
S10, at +1.3 meV/atom, seen along a (left) and as one sheet, face on (right), with its conventional cell outlined.

S11, with 22 atoms in the cell that was calculated:
P1; a 3.859, b 4.711, c 26.378, α 86.8, β 86.8, γ 90.0
Yb 0.465 0.944 0.906
Yb 0.888 0.883 0.099
Yb 0.983 0.459 0.859
Yb 0.371 0.369 0.145
Pb 0.017 0.991 0.770
Pb 0.336 0.841 0.235
Pb 0.926 0.413 0.003
Se 0.421 0.910 0.014
Se 0.515 0.479 0.773
Se 0.838 0.342 0.229
N 0.686 0.689 0.448
N 0.319 0.155 0.546
N 0.889 0.384 0.098
N 0.466 0.445 0.903
N 0.817 0.825 0.641
N 0.220 0.411 0.358
N 0.343 0.201 0.359
N 0.680 0.645 0.626
N 0.371 0.869 0.145
N 0.982 0.958 0.861
N 0.176 0.352 0.538
N 0.829 0.886 0.452
Yb has 4 N at 2.25–2.36 Å; Pb has 1 N at 2.37–2.48 Å; N–N contacts of 1.10 Å.
Volume 21.73 Å³/atom. Energy +1.3 meV/atom.
By those neighbours, the Yb polyhedra share corners and edges with one another and form sheets; no two Pb share an anion; no two Se share an anion. All the bonds between cations and anions together form isolated groups and sheets.

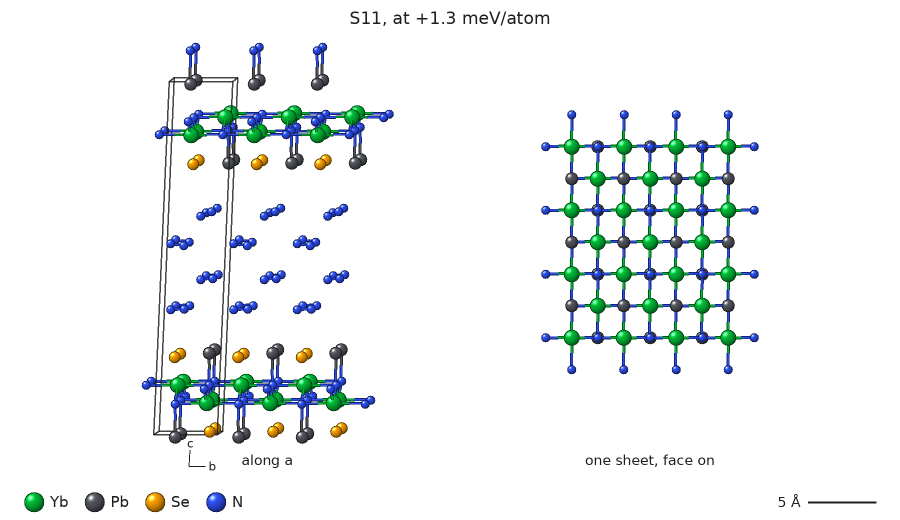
S11, at +1.3 meV/atom, seen along a (left) and as one sheet, face on (right), with its conventional cell outlined.

S12, with 44 atoms in the cell that was calculated:
P1; a 6.095, b 6.096, c 26.302, α 92.6, β 93.9, γ 101.6
Yb 0.060 0.609 0.143
Yb 0.726 0.794 0.902
Yb 0.044 0.097 0.098
Yb 0.210 0.782 0.856
Yb 0.560 0.109 0.143
Yb 0.226 0.294 0.903
Yb 0.544 0.597 0.097
Yb 0.710 0.282 0.856
Pb 0.343 0.385 0.234
Pb 0.761 0.321 0.001
Pb 0.429 0.508 0.767
Pb 0.840 0.883 0.233
Pb 0.260 0.821 0.001
Pb 0.930 0.009 0.767
Se 0.326 0.895 0.228
Se 0.264 0.323 0.012
Se 0.450 0.989 0.769
Se 0.851 0.369 0.228
Se 0.765 0.825 0.011
Se 0.911 0.527 0.769
N 0.211 0.742 0.553
N 0.062 0.711 0.357
N 0.458 0.530 0.858
N 0.794 0.346 0.095
N 0.162 0.184 0.433
N 0.707 0.676 0.607
N 0.653 0.702 0.645
N 0.566 0.677 0.458
N 0.476 0.043 0.901
N 0.313 0.362 0.143
N 0.198 0.618 0.356
N 0.133 0.578 0.534
N 0.694 0.163 0.558
N 0.588 0.221 0.353
N 0.964 0.035 0.859
N 0.293 0.847 0.096
N 0.714 0.612 0.448
N 0.250 0.247 0.625
N 0.128 0.119 0.642
N 0.091 0.094 0.465
N 0.975 0.544 0.901
N 0.807 0.857 0.143
N 0.648 0.083 0.371
N 0.621 0.177 0.520
Yb has 4 N at 2.24–2.37 Å; Pb has 1 N at 2.36–2.48 Å; N–N contacts of 1.10 Å.
Volume 21.67 Å³/atom. Energy +1.3 meV/atom.
By those neighbours, the Yb polyhedra share corners and edges with one another and form sheets; no two Pb share an anion; no two Se share an anion. All the bonds between cations and anions together form isolated groups and sheets.

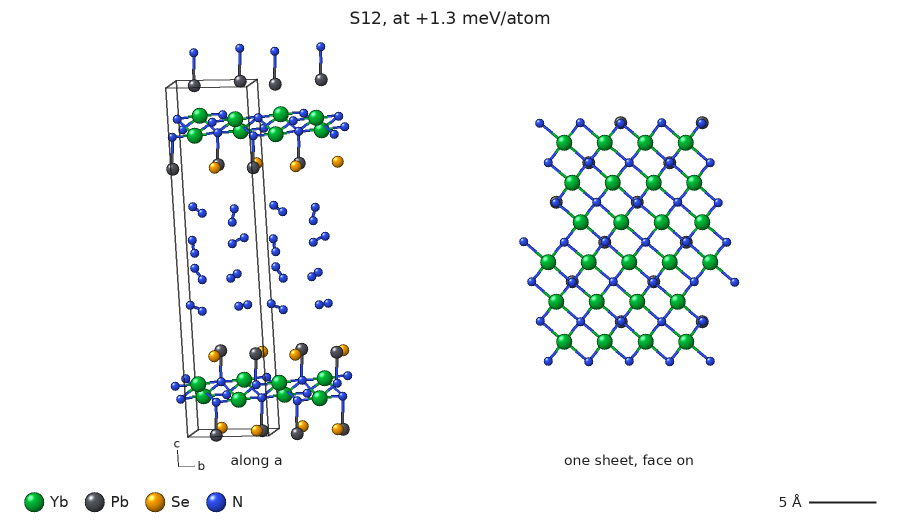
S12, at +1.3 meV/atom, seen along a (left) and as one sheet, face on (right), with its conventional cell outlined.

S13, with 44 atoms in the cell that was calculated:
P1; a 3.817, b 9.453, c 26.341, α 95.1, β 94.1, γ 90.0
Yb 0.686 0.929 0.849
Yb 0.306 0.731 0.095
Yb 0.212 0.703 0.902
Yb 0.832 0.504 0.148
Yb 0.689 0.431 0.856
Yb 0.306 0.251 0.095
Yb 0.212 0.183 0.902
Yb 0.828 0.002 0.141
Pb 0.262 0.968 0.004
Pb 0.644 0.655 0.763
Pb 0.874 0.778 0.234
Pb 0.256 0.465 0.993
Pb 0.644 0.161 0.763
Pb 0.873 0.273 0.234
Se 0.144 0.908 0.764
Se 0.373 0.526 0.233
Se 0.759 0.717 0.998
Se 0.148 0.410 0.770
Se 0.370 0.024 0.227
Se 0.759 0.217 0.998
N 0.405 0.882 0.451
N 0.526 0.929 0.635
N 0.829 0.753 0.142
N 0.208 0.941 0.894
N 0.547 0.781 0.453
N 0.985 0.610 0.362
N 0.866 0.003 0.358
N 0.095 0.648 0.544
N 0.310 0.493 0.102
N 0.689 0.681 0.855
N 0.632 0.821 0.635
N 0.955 0.547 0.544
N 0.412 0.373 0.452
N 0.515 0.428 0.638
N 0.829 0.253 0.142
N 0.212 0.443 0.902
N 0.554 0.272 0.452
N 0.995 0.107 0.358
N 0.880 0.501 0.362
N 0.106 0.156 0.547
N 0.306 0.991 0.094
N 0.689 0.181 0.855
N 0.645 0.325 0.639
N 0.961 0.055 0.544
Yb has 4 N at 2.24–2.46 Å; Pb has 1 N at 2.36–2.40 Å; N–N contacts of 1.10 Å.
Volume 21.46 Å³/atom. Energy +1.4 meV/atom.
By those neighbours, the Yb polyhedra share corners and edges with one another and form sheets; no two Pb share an anion; no two Se share an anion. All the bonds between cations and anions together form isolated groups and sheets.

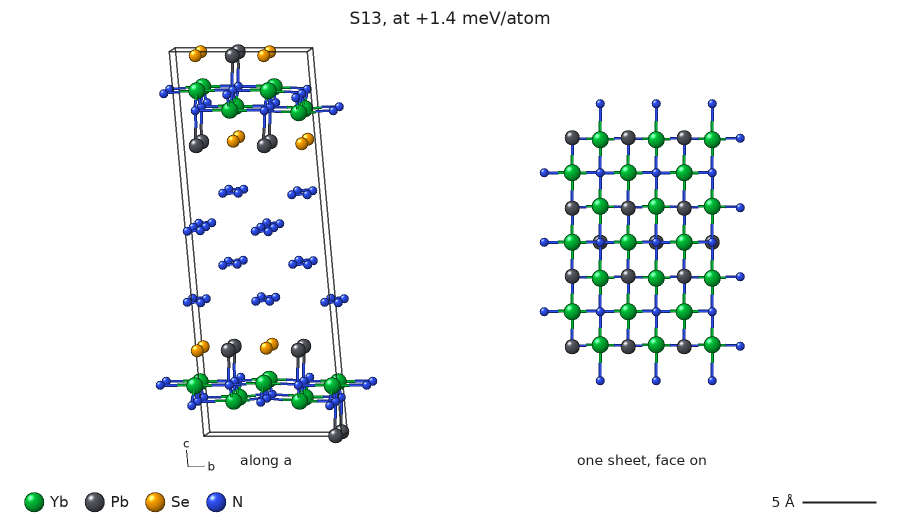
S13, at +1.4 meV/atom, seen along a (left) and as one sheet, face on (right), with its conventional cell outlined.

S14, with 44 atoms in the cell that was calculated:
P1; a 6.093, b 6.093, c 26.634, α 85.3, β 87.5, γ 78.4
Yb 0.371 0.128 0.141
Yb 0.151 0.957 0.904
Yb 0.377 0.643 0.096
Yb 0.156 0.472 0.858
Yb 0.871 0.628 0.141
Yb 0.651 0.456 0.905
Yb 0.877 0.143 0.097
Yb 0.657 0.972 0.858
Pb 0.111 0.849 0.231
Pb 0.138 0.424 0.001
Pb 0.420 0.750 0.770
Pb 0.609 0.350 0.231
Pb 0.639 0.925 0.001
Pb 0.917 0.252 0.770
Se 0.623 0.862 0.225
Se 0.638 0.420 0.012
Se 0.936 0.769 0.773
Se 0.097 0.336 0.225
Se 0.137 0.922 0.011
Se 0.396 0.229 0.772
N 0.219 0.462 0.539
N 0.122 0.450 0.370
N 0.409 0.718 0.861
N 0.628 0.894 0.095
N 0.162 0.878 0.447
N 0.105 0.027 0.646
N 0.106 0.875 0.626
N 0.186 0.036 0.461
N 0.901 0.708 0.902
N 0.124 0.875 0.142
N 0.283 0.479 0.354
N 0.054 0.434 0.553
N 0.724 0.967 0.538
N 0.635 0.960 0.372
N 0.903 0.224 0.861
N 0.127 0.393 0.095
N 0.655 0.382 0.447
N 0.605 0.517 0.646
N 0.591 0.361 0.629
N 0.686 0.538 0.461
N 0.400 0.207 0.902
N 0.618 0.381 0.142
N 0.793 0.984 0.353
N 0.560 0.933 0.552
Yb has 4 N at 2.24–2.37 Å; Pb has 1 N at 2.36–2.48 Å; N–N contacts of 1.10 Å.
Volume 21.93 Å³/atom. Energy +1.6 meV/atom.
By those neighbours, the Yb polyhedra share corners and edges with one another and form sheets; no two Pb share an anion; no two Se share an anion. All the bonds between cations and anions together form isolated groups and sheets.

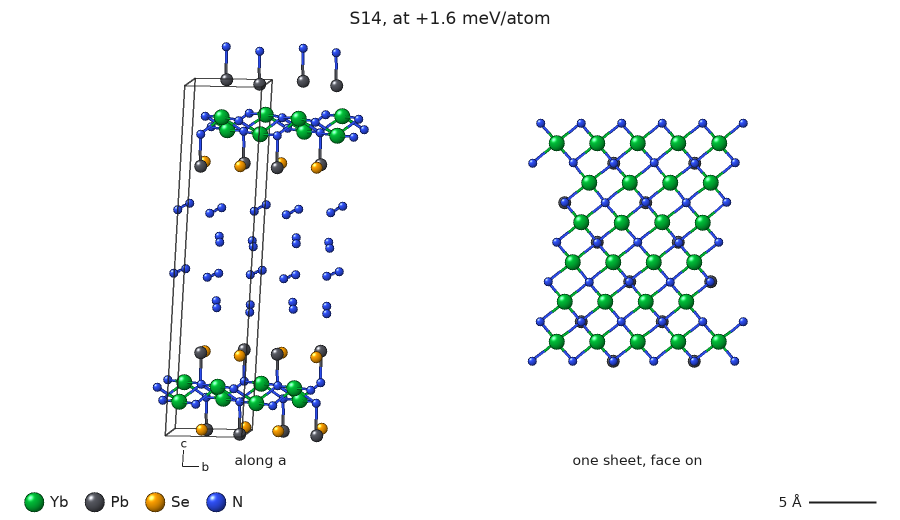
S14, at +1.6 meV/atom, seen along a (left) and as one sheet, face on (right), with its conventional cell outlined.

S15, with 44 atoms in the cell that was calculated:
P1; a 6.078, b 6.078, c 26.887, α 86.1, β 86.2, γ 77.2
Yb 0.286 0.885 0.145
Yb 0.848 0.462 0.861
Yb 0.801 0.904 0.098
Yb 0.828 0.945 0.910
Yb 0.783 0.388 0.146
Yb 0.345 0.965 0.861
Yb 0.289 0.392 0.097
Yb 0.341 0.457 0.908
Pb 0.018 0.612 0.233
Pb 0.053 0.191 0.997
Pb 0.621 0.231 0.774
Pb 0.510 0.118 0.233
Pb 0.578 0.660 0.010
Pb 0.114 0.740 0.774
Se 0.992 0.093 0.231
Se 0.546 0.156 0.003
Se 0.137 0.254 0.777
Se 0.534 0.636 0.230
Se 0.085 0.695 0.003
Se 0.594 0.712 0.776
N 0.770 0.311 0.536
N 0.319 0.863 0.356
N 0.085 0.204 0.908
N 0.043 0.148 0.103
N 0.096 0.785 0.539
N 0.928 0.598 0.650
N 0.885 0.433 0.649
N 0.226 0.402 0.448
N 0.599 0.209 0.863
N 0.038 0.634 0.143
N 0.158 0.809 0.358
N 0.194 0.232 0.446
N 0.270 0.809 0.537
N 0.817 0.360 0.356
N 0.587 0.701 0.904
N 0.548 0.648 0.098
N 0.597 0.284 0.539
N 0.434 0.099 0.651
N 0.375 0.942 0.648
N 0.726 0.904 0.448
N 0.093 0.716 0.863
N 0.531 0.141 0.143
N 0.652 0.314 0.357
N 0.697 0.733 0.445
Yb has 4 N at 2.22–2.45 Å; Pb has 1 or 2 N at 2.38–2.84 Å; N–N contacts of 1.10 Å.
Volume 21.93 Å³/atom. Energy +1.7 meV/atom.
By those neighbours, the Yb polyhedra share corners and edges with one another and form sheets; no two Pb share an anion; no two Se share an anion. All the bonds between cations and anions together form isolated groups and sheets.

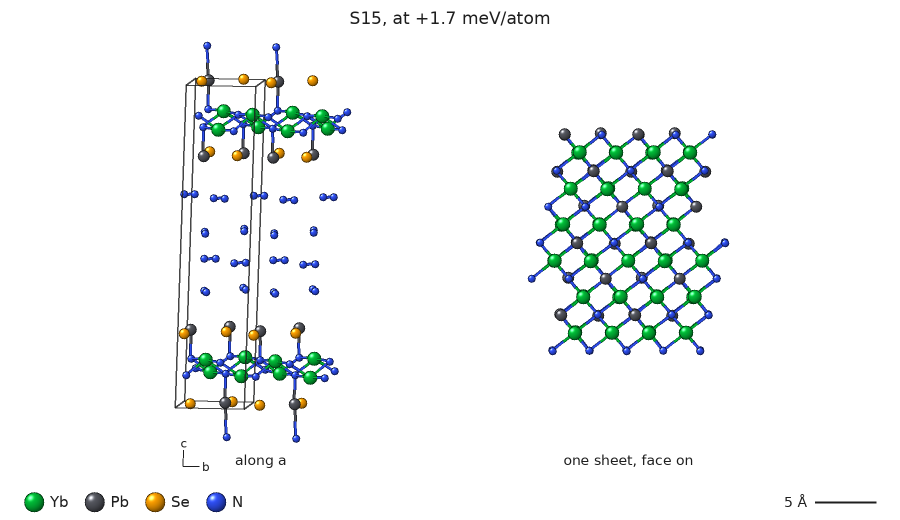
S15, at +1.7 meV/atom, seen along a (left) and as one sheet, face on (right), with its conventional cell outlined.

S16, with 44 atoms in the cell that was calculated:
P1; a 6.093, b 6.093, c 26.702, α 95.0, β 95.0, γ 101.6
Yb 0.785 0.449 0.140
Yb 0.899 0.564 0.856
Yb 0.763 0.927 0.095
Yb 0.921 0.085 0.902
Yb 0.285 0.949 0.140
Yb 0.399 0.064 0.856
Yb 0.263 0.427 0.093
Yb 0.421 0.585 0.901
Pb 0.576 0.739 0.229
Pb 0.217 0.880 0.997
Pb 0.607 0.772 0.766
Pb 0.079 0.243 0.229
Pb 0.716 0.381 0.997
Pb 0.105 0.270 0.766
Se 0.056 0.761 0.227
Se 0.212 0.376 0.986
Se 0.596 0.286 0.772
Se 0.597 0.219 0.227
Se 0.711 0.875 0.987
Se 0.121 0.761 0.772
N 0.764 0.826 0.552
N 0.167 0.233 0.370
N 0.172 0.835 0.903
N 0.014 0.679 0.096
N 0.241 0.499 0.553
N 0.879 0.434 0.643
N 0.713 0.479 0.643
N 0.793 0.362 0.462
N 0.651 0.816 0.856
N 0.531 0.695 0.138
N 0.154 0.411 0.372
N 0.617 0.380 0.461
N 0.265 0.325 0.552
N 0.666 0.732 0.368
N 0.671 0.336 0.903
N 0.515 0.178 0.096
N 0.739 0.999 0.553
N 0.380 0.937 0.643
N 0.212 0.977 0.643
N 0.294 0.857 0.462
N 0.146 0.311 0.856
N 0.037 0.201 0.138
N 0.658 0.911 0.374
N 0.119 0.879 0.461
Yb has 4 N at 2.23–2.37 Å; Pb has 1 N at 2.37–2.48 Å; N–N contacts of 1.10 Å.
Volume 21.86 Å³/atom. Energy +1.8 meV/atom.

S17, with 22 atoms in the cell that was calculated:
P1; a 3.858, b 4.711, c 26.719, α 90.8, β 90.0, γ 90.0
Yb 0.215 0.633 0.860
Yb 0.716 0.653 0.141
Yb 0.716 0.136 0.906
Yb 0.216 0.150 0.096
Pb 0.215 0.126 0.772
Pb 0.216 0.643 0.002
Pb 0.716 0.160 0.230
Se 0.217 0.660 0.224
Se 0.716 0.627 0.775
Se 0.716 0.143 0.012
N 0.660 0.769 0.352
N 0.164 0.509 0.648
N 0.216 0.650 0.095
N 0.716 0.636 0.904
N 0.653 0.201 0.558
N 0.152 0.075 0.441
N 0.303 0.272 0.443
N 0.803 0.003 0.557
N 0.716 0.153 0.142
N 0.215 0.133 0.862
N 0.280 0.721 0.647
N 0.783 0.559 0.352
Yb has 4 N at 2.25–2.36 Å; Pb has 1 N at 2.37–2.48 Å; N–N contacts of 1.10 Å.
Volume 22.07 Å³/atom. Energy +1.9 meV/atom.
By those neighbours, the Yb polyhedra share corners and edges with one another and form sheets; no two Pb share an anion; no two Se share an anion. All the bonds between cations and anions together form isolated groups and sheets.

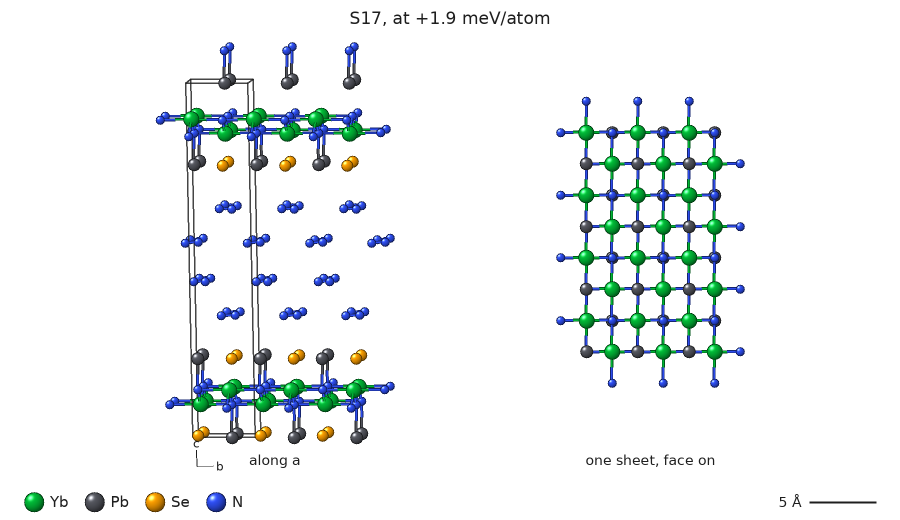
S17, at +1.9 meV/atom, seen along a (left) and as one sheet, face on (right), with its conventional cell outlined.

S18, with 44 atoms in the cell that was calculated:
P1; a 6.093, b 6.093, c 27.094, α 95.8, β 93.1, γ 101.6
Yb 0.167 0.287 0.859
Yb 0.000 0.661 0.094
Yb 0.182 0.811 0.904
Yb 0.015 0.184 0.139
Yb 0.667 0.788 0.859
Yb 0.500 0.161 0.095
Yb 0.683 0.312 0.905
Yb 0.515 0.684 0.139
Pb 0.717 0.862 0.001
Pb 0.388 0.993 0.772
Pb 0.295 0.979 0.227
Pb 0.217 0.362 0.001
Pb 0.885 0.490 0.772
Pb 0.797 0.481 0.227
Se 0.906 0.975 0.775
Se 0.781 0.990 0.221
Se 0.221 0.868 0.010
Se 0.366 0.514 0.774
Se 0.307 0.465 0.221
Se 0.720 0.367 0.011
N 0.214 0.834 0.441
N 0.914 0.741 0.631
N 0.263 0.932 0.139
N 0.932 0.060 0.903
N 0.438 0.786 0.555
N 0.107 0.205 0.348
N 0.564 0.873 0.349
N 0.958 0.103 0.546
N 0.749 0.911 0.093
N 0.420 0.042 0.862
N 0.085 0.760 0.648
N 0.539 0.353 0.436
N 0.711 0.325 0.440
N 0.399 0.273 0.635
N 0.768 0.437 0.139
N 0.431 0.560 0.903
N 0.920 0.272 0.553
N 0.611 0.708 0.348
N 0.071 0.375 0.349
N 0.439 0.608 0.545
N 0.250 0.410 0.093
N 0.915 0.536 0.862
N 0.568 0.258 0.648
N 0.036 0.846 0.436
Yb has 4 N at 2.24–2.37 Å; Pb has 1 N at 2.37–2.48 Å; N–N contacts of 1.10 Å.
Volume 22.21 Å³/atom. Energy +1.9 meV/atom.

S19, with 22 atoms in the cell that was calculated:
P1; a 3.818, b 4.725, c 26.284, α 95.1, β 94.1, γ 90.0
Yb 0.952 0.547 0.904
Yb 0.048 0.643 0.097
Yb 0.428 0.022 0.855
Yb 0.572 0.167 0.146
Pb 0.383 0.478 0.765
Pb 0.998 0.095 0.000
Pb 0.616 0.712 0.236
Se 0.114 0.210 0.232
Se 0.885 0.980 0.769
Se 0.498 0.595 0.000
N 0.301 0.720 0.454
N 0.849 0.466 0.546
N 0.571 0.666 0.144
N 0.429 0.523 0.857
N 0.266 0.016 0.639
N 0.625 0.172 0.362
N 0.741 0.385 0.361
N 0.382 0.803 0.639
N 0.049 0.144 0.099
N 0.951 0.045 0.902
N 0.707 0.263 0.547
N 0.159 0.921 0.454
Yb has 4 N at 2.26–2.36 Å; Pb has 1 or 2 N at 2.39–2.58 Å; N–N contacts of 1.10 Å.
Volume 21.41 Å³/atom. Energy +1.9 meV/atom.

S20, with 22 atoms in the cell that was calculated:
P1; a 3.860, b 4.714, c 26.330, α 90.3, β 93.2, γ 90.0
Yb 0.481 0.450 0.142
Yb 0.390 0.942 0.903
Yb 0.963 0.949 0.097
Yb 0.873 0.440 0.857
Pb 0.516 0.955 0.233
Pb 0.927 0.445 0.001
Pb 0.837 0.935 0.767
Se 0.013 0.450 0.226
Se 0.431 0.946 0.011
Se 0.340 0.443 0.770
N 0.620 0.475 0.559
N 0.559 0.365 0.350
N 0.873 0.941 0.859
N 0.963 0.448 0.095
N 0.101 0.050 0.436
N 0.139 0.980 0.613
N 0.325 0.956 0.646
N 0.253 0.956 0.468
N 0.390 0.442 0.901
N 0.481 0.950 0.143
N 0.586 0.575 0.368
N 0.764 0.468 0.524
Yb has 4 N at 2.25–2.36 Å; Pb has 1 N at 2.37–2.48 Å; N–N contacts of 1.10 Å.
Volume 21.74 Å³/atom. Energy +2.0 meV/atom.

S21, with 44 atoms in the cell that was calculated:
P1; a 6.095, b 6.096, c 26.772, α 93.2, β 96.3, γ 101.6
Yb 0.310 0.881 0.904
Yb 0.167 0.700 0.095
Yb 0.785 0.865 0.859
Yb 0.192 0.217 0.142
Yb 0.810 0.381 0.905
Yb 0.667 0.201 0.097
Yb 0.285 0.365 0.859
Yb 0.693 0.717 0.142
Pb 0.612 0.665 0.999
Pb 0.486 0.082 0.769
Pb 0.993 0.501 0.230
Pb 0.113 0.164 0.999
Pb 0.985 0.581 0.769
Pb 0.489 0.998 0.230
Se 0.476 0.598 0.775
Se 0.511 0.477 0.228
Se 0.606 0.161 0.989
Se 0.001 0.072 0.775
Se 0.971 0.017 0.228
Se 0.108 0.662 0.988
N 0.969 0.693 0.443
N 0.511 0.808 0.524
N 0.418 0.451 0.098
N 0.561 0.632 0.906
N 0.148 0.821 0.651
N 0.355 0.759 0.351
N 0.441 0.681 0.381
N 0.046 0.791 0.614
N 0.944 0.469 0.140
N 0.538 0.117 0.858
N 0.523 0.783 0.564
N 0.985 0.818 0.475
N 0.403 0.211 0.439
N 0.067 0.338 0.533
N 0.917 0.952 0.098
N 0.061 0.131 0.906
N 0.648 0.371 0.648
N 0.904 0.285 0.352
N 0.864 0.157 0.379
N 0.490 0.295 0.624
N 0.438 0.963 0.140
N 0.032 0.612 0.858
N 0.961 0.258 0.560
N 0.521 0.296 0.472
Yb has 4 N at 2.24–2.37 Å; Pb has 1 N at 2.36–2.48 Å; N–N contacts of 1.10 Å.
Volume 21.94 Å³/atom. Energy +2.0 meV/atom.

S22, with 44 atoms in the cell that was calculated:
P1; a 3.817, b 9.464, c 25.808, α 93.6, β 90.6, γ 90.0
Yb 0.481 0.034 0.901
Yb 0.494 0.047 0.098
Yb 0.977 0.264 0.848
Yb 0.997 0.315 0.144
Yb 0.481 0.513 0.901
Yb 0.494 0.568 0.098
Yb 0.977 0.765 0.855
Yb 0.998 0.816 0.151
Pb 0.971 0.996 0.761
Pb 0.002 0.087 0.238
Pb 0.488 0.291 0.006
Pb 0.970 0.502 0.760
Pb 0.004 0.580 0.238
Pb 0.487 0.789 0.993
Se 0.987 0.040 0.999
Se 0.471 0.251 0.760
Se 0.505 0.326 0.231
Se 0.987 0.540 0.999
Se 0.470 0.752 0.768
Se 0.505 0.826 0.239
N 0.851 0.688 0.380
N 0.143 0.530 0.508
N 0.997 0.065 0.145
N 0.977 0.015 0.854
N 0.953 0.785 0.638
N 0.107 0.345 0.359
N 0.295 0.395 0.387
N 0.868 0.674 0.633
N 0.494 0.307 0.097
N 0.480 0.272 0.893
N 0.316 0.504 0.541
N 0.716 0.710 0.417
N 0.825 0.208 0.471
N 0.215 0.914 0.512
N 0.998 0.565 0.145
N 0.977 0.516 0.853
N 0.999 0.284 0.632
N 0.500 0.046 0.362
N 0.317 0.992 0.387
N 0.053 0.176 0.617
N 0.495 0.809 0.106
N 0.481 0.774 0.902
N 0.404 0.862 0.537
N 0.650 0.204 0.504
Yb has 4 N at 2.24–2.47 Å; Pb has 1 N at 2.35–2.40 Å; N–N contacts of 1.10 Å.
Volume 21.15 Å³/atom. Energy +2.0 meV/atom.

S26, with 22 atoms in the cell that was calculated:
P1; a 3.860, b 4.711, c 26.421, α 90.5, β 90.3, γ 90.0
Yb 0.770 0.036 0.139
Yb 0.259 0.023 0.855
Yb 0.268 0.534 0.094
Yb 0.761 0.525 0.902
Pb 0.772 0.539 0.230
Pb 0.265 0.029 0.999
Pb 0.255 0.523 0.767
Se 0.756 0.006 0.770
Se 0.273 0.044 0.223
Se 0.765 0.530 0.009
N 0.653 0.208 0.626
N 0.155 0.865 0.367
N 0.761 0.024 0.900
N 0.268 0.034 0.093
N 0.628 0.192 0.455
N 0.126 0.867 0.541
N 0.279 0.672 0.544
N 0.780 0.385 0.448
N 0.259 0.522 0.858
N 0.769 0.537 0.140
N 0.308 0.684 0.354
N 0.814 0.384 0.640
Yb has 4 N at 2.25–2.36 Å; Pb has 1 N at 2.36–2.48 Å; N–N contacts of 1.10 Å.
Volume 21.84 Å³/atom. Energy +2.1 meV/atom.
By those neighbours, the Yb polyhedra share corners and edges with one another and form sheets; no two Pb share an anion; no two Se share an anion. All the bonds between cations and anions together form isolated groups and sheets.

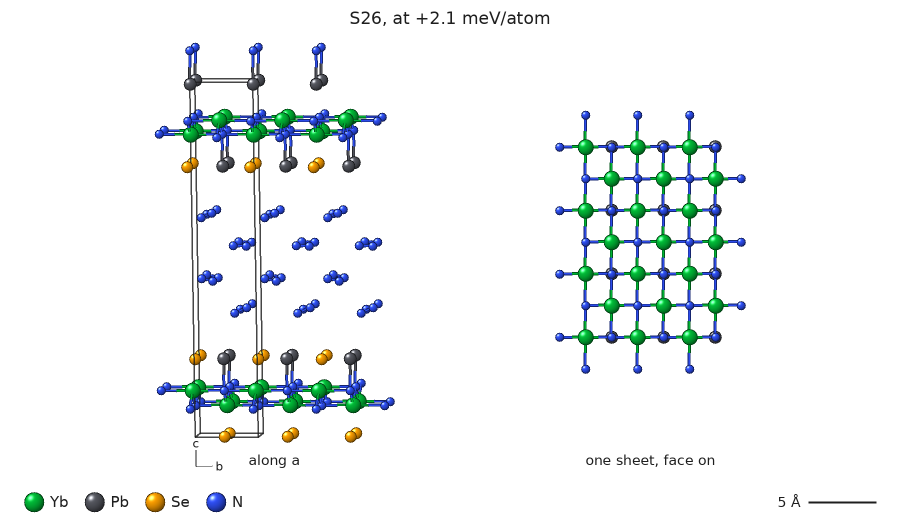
S26, at +2.1 meV/atom, seen along a (left) and as one sheet, face on (right), with its conventional cell outlined.

S34, with 22 atoms in the cell that was calculated:
P1; a 3.858, b 4.712, c 26.924, α 92.0, β 91.1, γ 90.0
Yb 0.122 0.007 0.139
Yb 0.091 0.460 0.904
Yb 0.616 0.498 0.093
Yb 0.585 0.951 0.860
Pb 0.103 0.978 0.998
Pb 0.132 0.529 0.226
Pb 0.573 0.433 0.771
Se 0.633 0.012 0.223
Se 0.074 0.934 0.777
Se 0.602 0.476 0.987
N 0.133 0.493 0.556
N 0.514 0.264 0.366
N 0.585 0.451 0.859
N 0.616 0.998 0.095
N 0.120 0.766 0.442
N 0.490 0.010 0.651
N 0.613 0.800 0.650
N 0.974 0.955 0.454
N 0.091 0.960 0.906
N 0.122 0.505 0.137
N 0.662 0.431 0.348
N 0.982 0.302 0.564
Yb has 4 N at 2.25–2.36 Å; Pb has 1 N at 2.37–2.48 Å; N–N contacts of 1.10 Å.
Volume 22.23 Å³/atom. Energy +2.4 meV/atom.
By those neighbours, the Yb polyhedra share corners and edges with one another and form sheets; no two Pb share an anion; no two Se share an anion. All the bonds between cations and anions together form isolated groups and sheets.

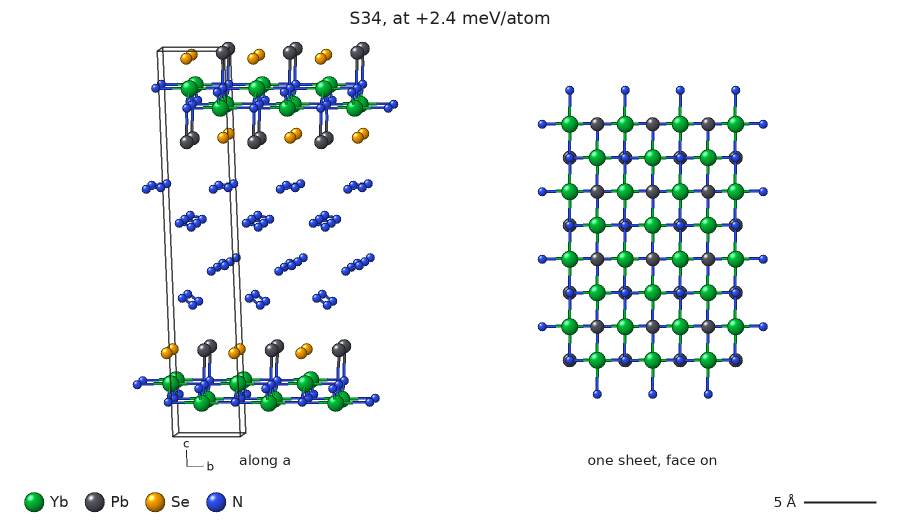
S34, at +2.4 meV/atom, seen along a (left) and as one sheet, face on (right), with its conventional cell outlined.

S35, with 44 atoms in the cell that was calculated:
P1; a 6.092, b 6.093, c 27.336, α 85.2, β 87.8, γ 78.4
Yb 0.128 0.416 0.141
Yb 0.900 0.249 0.910
Yb 0.632 0.433 0.096
Yb 0.904 0.765 0.866
Yb 0.628 0.917 0.141
Yb 0.400 0.750 0.909
Yb 0.132 0.932 0.097
Yb 0.404 0.265 0.866
Pb 0.141 0.467 0.002
Pb 0.663 0.545 0.778
Pb 0.371 0.633 0.227
Pb 0.640 0.966 0.002
Pb 0.161 0.046 0.778
Pb 0.868 0.137 0.227
Se 0.890 0.658 0.225
Se 0.641 0.471 0.991
Se 0.176 0.557 0.784
Se 0.351 0.118 0.225
Se 0.142 0.969 0.992
Se 0.651 0.032 0.784
N 0.823 0.329 0.544
N 0.797 0.436 0.365
N 0.657 0.513 0.865
N 0.882 0.682 0.099
N 0.160 0.814 0.530
N 0.035 0.572 0.641
N 0.012 0.407 0.658
N 0.245 0.451 0.441
N 0.150 0.499 0.911
N 0.875 0.170 0.139
N 0.638 0.420 0.349
N 0.212 0.284 0.453
N 0.326 0.823 0.543
N 0.285 0.916 0.367
N 0.152 0.018 0.865
N 0.382 0.181 0.098
N 0.663 0.309 0.530
N 0.523 0.058 0.639
N 0.506 0.896 0.659
N 0.741 0.957 0.440
N 0.649 0.998 0.911
N 0.381 0.664 0.139
N 0.126 0.925 0.349
N 0.720 0.788 0.453
Yb has 4 N at 2.24–2.37 Å; Pb has 1 N at 2.36–2.48 Å; N–N contacts of 1.10 Å.
Volume 22.50 Å³/atom. Energy +2.7 meV/atom.
By those neighbours, the Yb polyhedra share corners and edges with one another and form sheets; no two Pb share an anion; no two Se share an anion. All the bonds between cations and anions together form isolated groups and sheets.

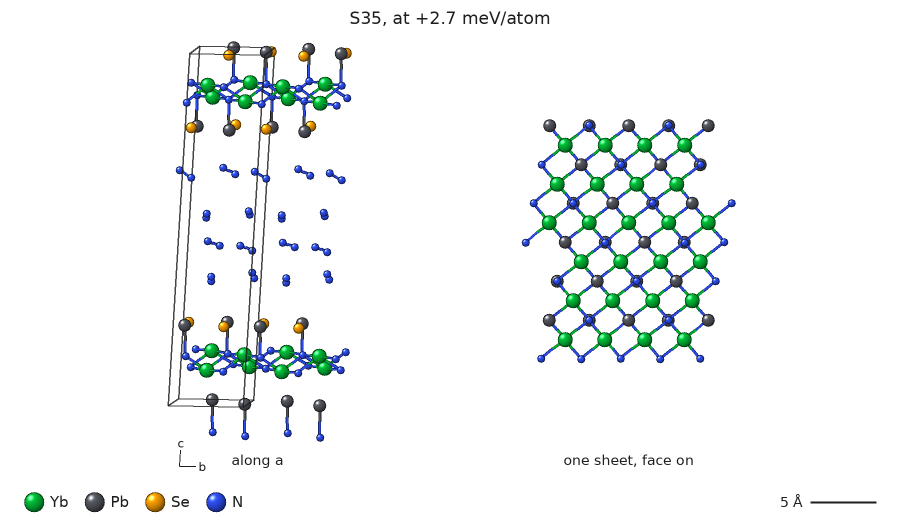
S35, at +2.7 meV/atom, seen along a (left) and as one sheet, face on (right), with its conventional cell outlined.

S42, with 22 atoms in the cell that was calculated:
P1; a 3.859, b 4.711, c 27.438, α 85.3, β 89.6, γ 90.0
Yb 0.242 0.059 0.138
Yb 0.753 0.190 0.864
Yb 0.744 0.580 0.095
Yb 0.252 0.669 0.908
Pb 0.239 0.519 0.226
Pb 0.748 0.124 0.003
Pb 0.758 0.726 0.778
Se 0.257 0.241 0.781
Se 0.737 0.017 0.220
Se 0.247 0.619 0.013
N 0.359 0.074 0.639
N 0.866 0.116 0.362
N 0.252 0.170 0.907
N 0.744 0.080 0.093
N 0.415 0.754 0.452
N 0.910 0.437 0.549
N 0.784 0.608 0.567
N 0.281 0.582 0.435
N 0.753 0.690 0.866
N 0.242 0.558 0.139
N 0.736 0.304 0.344
N 0.220 0.896 0.658
Yb has 4 N at 2.25–2.36 Å; Pb has 1 N at 2.37–2.48 Å; N–N contacts of 1.10 Å.
Volume 22.59 Å³/atom. Energy +3.4 meV/atom.
By those neighbours, the Yb polyhedra share corners and edges with one another and form sheets; no two Pb share an anion; no two Se share an anion. All the bonds between cations and anions together form isolated groups and sheets.

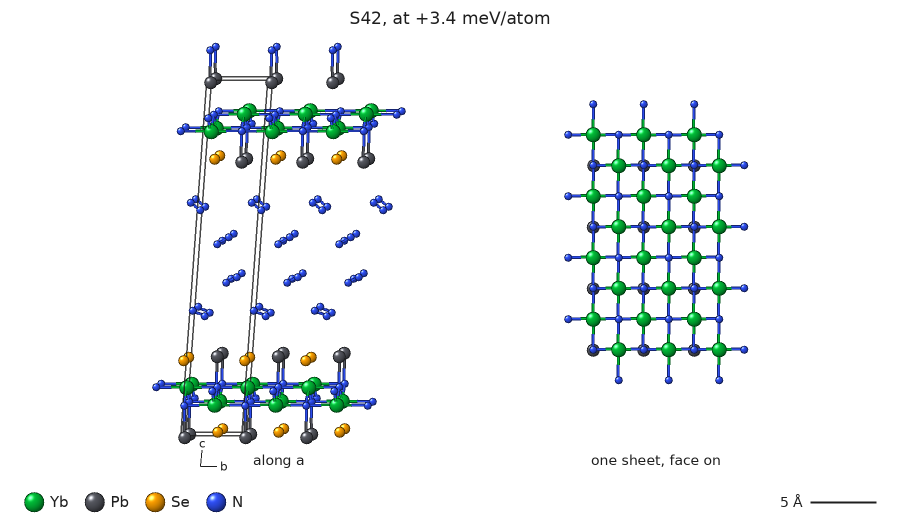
S42, at +3.4 meV/atom, seen along a (left) and as one sheet, face on (right), with its conventional cell outlined.

The lowest state's formation energy from the elements is -0.624 eV per atom. It lies at +141.1 meV/atom against the lowest mixture of the competing phases that were tried.
